# The search for the structures of Cd5Bi6PbO18F6

The nominal charges in Cd5Bi6PbO18F6 are Cd +2, Bi +5, Pb +2, O -2 and F -1. A search relaxed 46709 starts, in cells of up to 36 atoms, and found 4953 distinct states, numbered from the lowest. These energies come from a learned interatomic potential, not from DFT, and are for static structures at zero pressure. They are in meV per atom above the lowest state. A structure is given by its space group, its conventional cell in Å and degrees, and one atom of each site, with its Wyckoff position and fractional coordinates. Wave vectors and meshes refer to the primitive cell that was calculated, which isn't always the one printed. An atom's neighbours are those within 1.2 times the distance of its nearest, with each distance scaled by the two atoms' covalent radii, and any within the sum of those radii.

## The course of the search

Of the states, 5 lie within 5 meV/atom of the lowest, 10 within 10, 219 within 25, 1520 within 50 and 4097 within 100. After the first search, 3 more lineages each began from starts of their own, and then all were merged. Before the merger the first search ended at +23.5 meV/atom, and the others at +24.2, +18.5 and +29.1. No start reached the lowest state directly: it came from changing or reordering another, so a lower state may well exist. Within 50 meV/atom of it, starts reached 1507 states, 889 of them only once and 119 twice. By the Chao1 estimate about 3289 more in that range were missed.

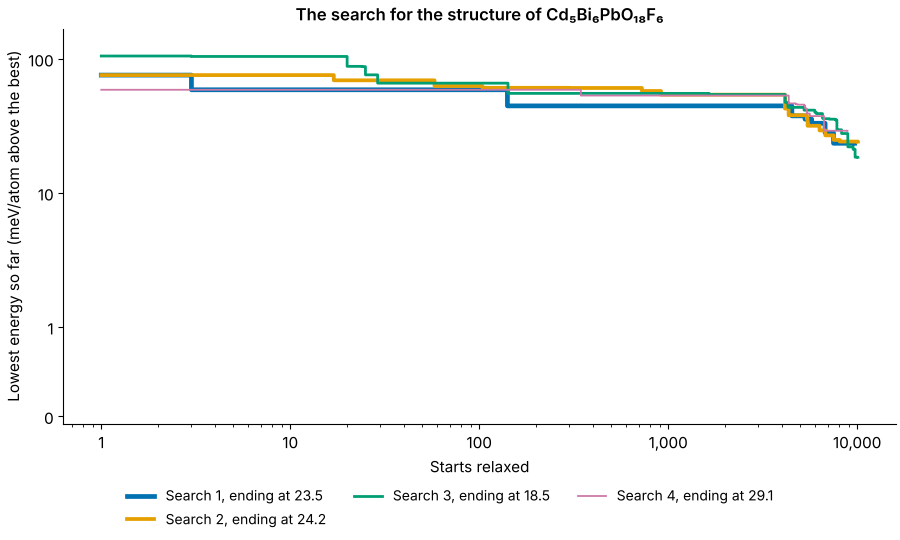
The lowest energy against the number of starts in 4 independent searches, which ended at 23.5, 24.2, 18.5 and 29.1 meV/atom above the lowest state. They were then merged, and 7,920 more starts, not shown, lowered it by 18.5 meV/atom. The energy axis is linear up to 1 meV/atom and logarithmic above.

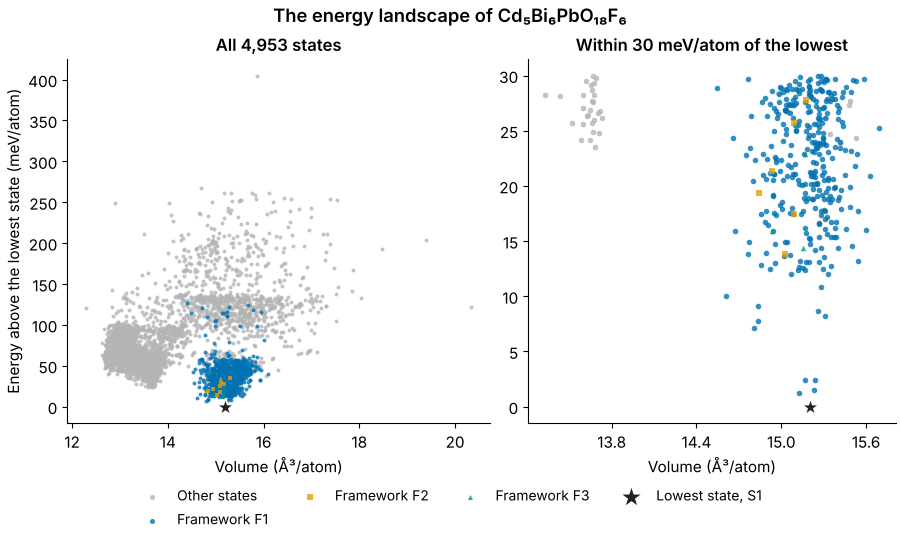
The energy and volume of the 4,953 states that the search relaxed fully, of which 366 lie within 30 meV/atom of the lowest. The lowest, S1, has space group P1 and 15.20 Å³/atom. Only the lower starts were followed to the end, so high states are under-counted. A framework's colour marks any state that loosely matches its geometry, in a cell of any size.

## The low-lying structures

S1, with 36 atoms in the cell that was calculated:
P1; a 5.598, b 8.019, c 12.459, α 92.4, β 101.2, γ 92.7
Cd 0.619 0.768 0.793
Cd 0.502 0.965 0.534
Cd 0.976 0.746 0.368
Cd 0.788 0.783 0.086
Cd 0.349 0.946 0.227
Bi 0.198 0.486 0.931
Bi 0.631 0.236 0.773
Bi 0.110 0.504 0.647
Bi 0.993 0.159 0.441
Bi 0.066 0.919 0.664
Bi 0.713 0.202 0.084
Pb 0.145 0.016 0.955
O 0.765 0.006 0.720
O 0.955 0.385 0.779
O 0.829 0.182 0.930
O 0.230 0.126 0.606
O 0.221 0.978 0.383
O 0.304 0.958 0.813
O 0.377 0.548 0.802
O 0.218 0.363 0.255
O 0.854 0.928 0.494
O 0.482 0.620 0.422
O 0.022 0.040 0.113
O 0.366 0.415 0.205
O 0.878 0.692 0.676
O 0.494 0.974 0.065
O 0.939 0.790 0.931
O 0.314 0.762 0.616
O 0.350 0.249 0.955
O 0.495 0.499 0.476
F 0.644 0.764 0.244
F 0.104 0.706 0.208
F 0.718 0.237 0.562
F 0.976 0.514 0.437
F 0.599 0.544 0.021
F 0.682 0.120 0.287
Cd has 5 or 6 O/F at 2.09–2.51 Å; Bi has 3 to 6 O/F at 2.07–2.44 Å; Pb has 6 O at 2.08–2.24 Å; O–O contacts of 1.20–1.21 Å.
Volume 15.20 Å³/atom. Energy 0.0 meV/atom.
By those neighbours, the Cd polyhedra share corners and edges with one another and form sheets; the Bi polyhedra share corners and edges with one another and form sheets; no two Pb share an anion. All the bonds between cations and anions together form isolated groups and a three-dimensional network.

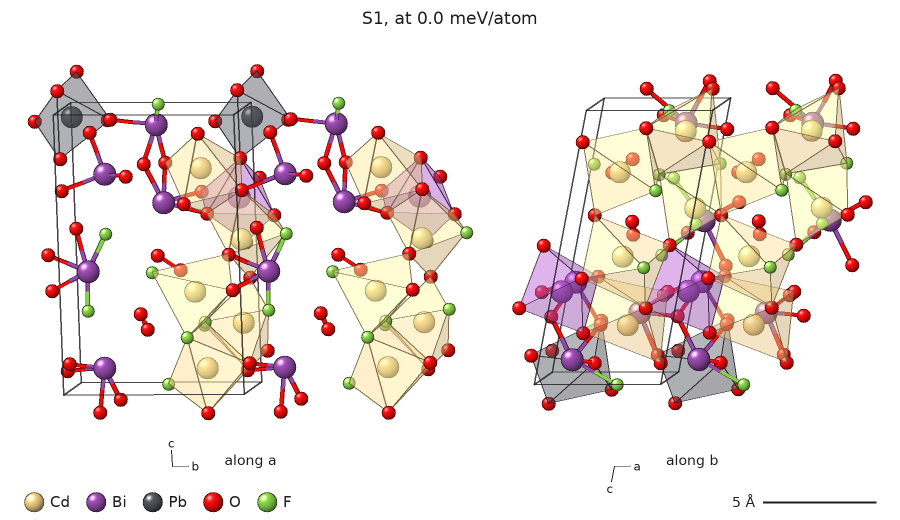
S1, at 0.0 meV/atom, seen along a (left) and along b (right), with its conventional cell outlined. Polyhedra are drawn round Cd, Bi and Pb where four to nine neighbours enclose it.

S2, with 36 atoms in the cell that was calculated:
P1; a 5.517, b 8.041, c 12.540, α 90.4, β 101.9, γ 90.3
Cd 0.410 0.741 0.192
Cd 0.501 0.880 0.480
Cd 0.034 0.702 0.647
Cd 0.222 0.799 0.925
Cd 0.668 0.931 0.781
Bi 0.872 0.514 0.072
Bi 0.423 0.270 0.209
Bi 0.000 0.567 0.360
Bi 0.969 0.150 0.579
Bi 0.928 0.976 0.333
Bi 0.309 0.208 0.909
Pb 0.877 0.045 0.061
O 0.093 0.126 0.237
O 0.195 0.489 0.209
O 0.183 0.234 0.057
O 0.712 0.116 0.417
O 0.807 0.929 0.625
O 0.655 0.965 0.189
O 0.722 0.555 0.211
O 0.752 0.351 0.780
O 0.182 0.040 0.478
O 0.471 0.407 0.446
O 0.999 0.045 0.893
O 0.578 0.441 0.750
O 0.187 0.786 0.322
O 0.527 0.993 0.941
O 0.049 0.813 0.073
O 0.761 0.765 0.389
O 0.676 0.272 0.062
O 0.455 0.348 0.533
F 0.368 0.744 0.773
F 0.902 0.693 0.807
F 0.297 0.682 0.539
F 0.924 0.475 0.565
F 0.441 0.598 0.014
F 0.336 0.095 0.715
Cd has 5 or 6 O/F at 2.12–2.55 Å; Bi has 3 to 6 O at 2.05–2.44 Å (uncounted ones from 2.41, among them F); Pb has 7 O at 2.09–2.37 Å; O–O contacts of 1.20–1.21 Å.
Volume 15.12 Å³/atom. Energy +1.2 meV/atom.
By those neighbours, the Cd polyhedra share corners and edges with one another and form sheets; the Bi polyhedra share corners and edges with one another and form chains; no two Pb share an anion. All the bonds between cations and anions together form isolated groups and a three-dimensional network.

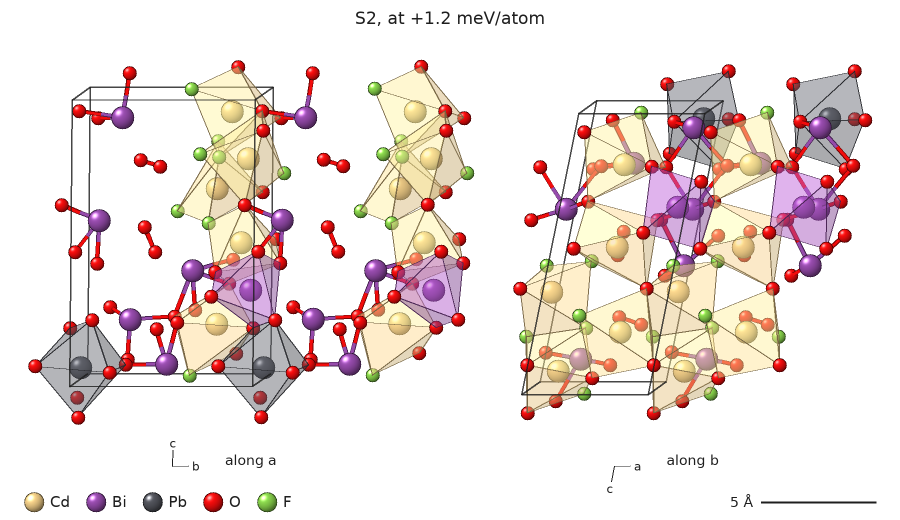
S2, at +1.2 meV/atom, seen along a (left) and along b (right), with its conventional cell outlined. Polyhedra are drawn round Cd, Bi and Pb where four to nine neighbours enclose it.

S3, with 36 atoms in the cell that was calculated:
P1; a 5.591, b 8.025, c 12.487, α 92.9, β 101.1, γ 92.2
Cd 0.618 0.772 0.790
Cd 0.495 0.948 0.536
Cd 0.967 0.749 0.367
Cd 0.788 0.776 0.084
Cd 0.353 0.946 0.228
Bi 0.143 0.018 0.956
Bi 0.200 0.496 0.932
Bi 0.638 0.243 0.760
Bi 0.117 0.513 0.648
Bi 0.997 0.157 0.443
Bi 0.706 0.202 0.080
Pb 0.059 0.922 0.664
O 0.743 0.004 0.717
O 0.975 0.382 0.788
O 0.824 0.165 0.926
O 0.235 0.124 0.600
O 0.220 0.980 0.382
O 0.294 0.971 0.821
O 0.380 0.558 0.808
O 0.208 0.359 0.248
O 0.838 0.934 0.486
O 0.480 0.617 0.419
O 0.030 0.033 0.109
O 0.371 0.419 0.209
O 0.872 0.688 0.675
O 0.489 0.968 0.059
O 0.948 0.791 0.931
O 0.317 0.755 0.622
O 0.338 0.251 0.972
O 0.491 0.490 0.466
F 0.639 0.758 0.239
F 0.104 0.709 0.209
F 0.727 0.263 0.589
F 0.981 0.522 0.441
F 0.629 0.529 0.023
F 0.684 0.119 0.274
Cd has 5 or 6 O/F at 2.09–2.53 Å; Bi has 3 to 6 O/F at 2.06–2.33 Å; Pb has 6 O at 2.11–2.33 Å; O–O contacts of 1.20–1.21 Å.
Volume 15.23 Å³/atom. Energy +1.5 meV/atom.
By those neighbours, the Cd polyhedra share corners and edges with one another and form sheets; the Bi polyhedra share corners and edges with one another and form isolated groups and chains; no two Pb share an anion. All the bonds between cations and anions together form isolated groups and a three-dimensional network.

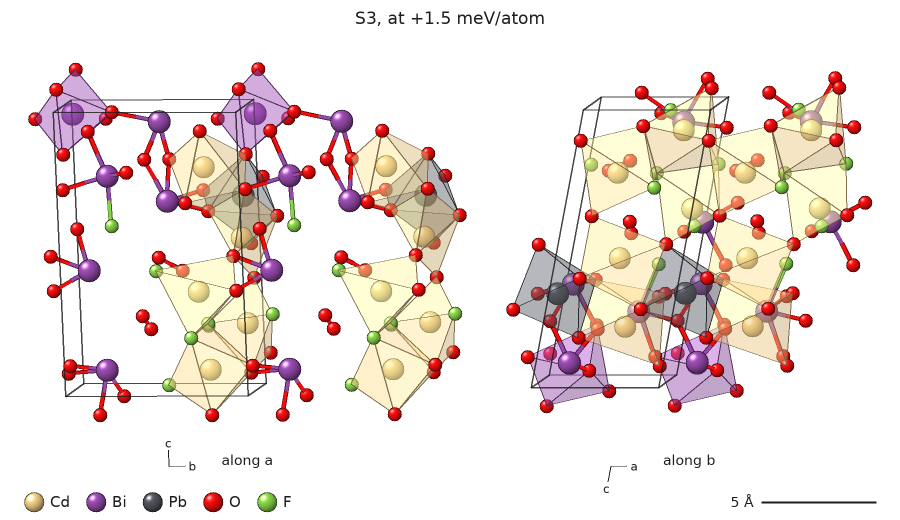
S3, at +1.5 meV/atom, seen along a (left) and along b (right), with its conventional cell outlined. Polyhedra are drawn round Cd, Bi and Pb where four to nine neighbours enclose it.

S4, with 36 atoms in the cell that was calculated:
P1; a 5.601, b 7.998, c 12.479, α 91.5, β 100.7, γ 92.2
Cd 0.618 0.780 0.797
Cd 0.498 0.981 0.535
Cd 0.974 0.762 0.373
Cd 0.782 0.788 0.090
Cd 0.344 0.956 0.229
Bi 0.191 0.494 0.930
Bi 0.632 0.250 0.771
Bi 0.119 0.519 0.649
Bi 0.986 0.173 0.441
Bi 0.065 0.932 0.667
Bi 0.698 0.208 0.082
Pb 0.137 0.023 0.957
O 0.761 0.017 0.721
O 0.959 0.393 0.779
O 0.822 0.191 0.930
O 0.222 0.140 0.606
O 0.218 0.994 0.385
O 0.298 0.967 0.815
O 0.379 0.557 0.804
O 0.148 0.375 0.238
O 0.851 0.941 0.497
O 0.538 0.589 0.468
O 0.012 0.045 0.113
O 0.303 0.407 0.186
O 0.884 0.704 0.680
O 0.486 0.979 0.067
O 0.932 0.797 0.934
O 0.316 0.777 0.619
O 0.343 0.256 0.955
O 0.509 0.470 0.405
F 0.638 0.768 0.252
F 0.101 0.719 0.214
F 0.710 0.256 0.567
F 0.016 0.527 0.441
F 0.588 0.553 0.025
F 0.677 0.127 0.289
Cd has 5 or 6 O/F at 2.09–2.52 Å; Bi has 3 to 6 O/F at 2.07–2.38 Å; Pb has 6 O at 2.09–2.24 Å; O–O contacts of 1.20–1.21 Å.
Volume 15.24 Å³/atom. Energy +2.4 meV/atom.
By those neighbours, the Cd polyhedra share corners and edges with one another and form sheets; the Bi polyhedra share corners and edges with one another and form sheets; no two Pb share an anion. All the bonds between cations and anions together form isolated groups and a three-dimensional network.

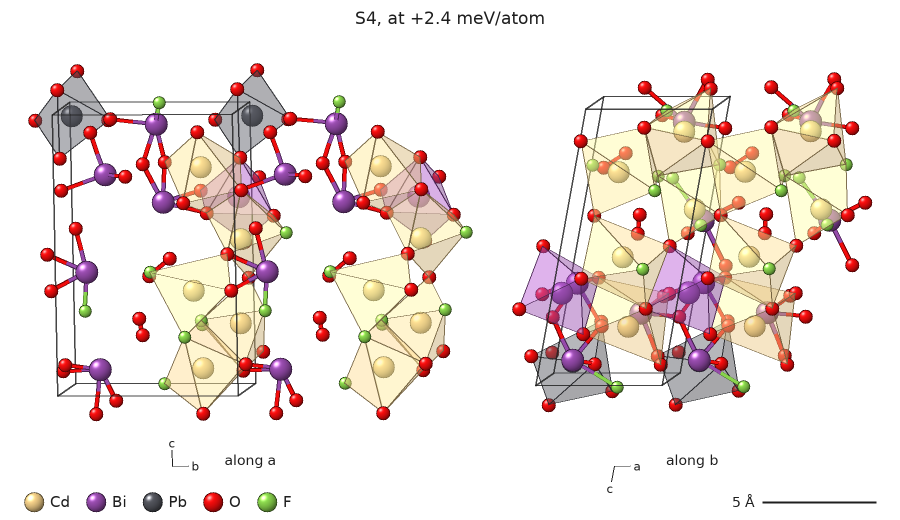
S4, at +2.4 meV/atom, seen along a (left) and along b (right), with its conventional cell outlined. Polyhedra are drawn round Cd, Bi and Pb where four to nine neighbours enclose it.

S5, with 36 atoms in the cell that was calculated:
P1; a 5.516, b 8.013, c 12.640, α 90.9, β 102.1, γ 91.5
Cd 0.558 0.807 0.792
Cd 0.475 0.797 0.502
Cd 0.935 0.726 0.353
Cd 0.731 0.803 0.077
Cd 0.298 0.957 0.221
Bi 0.118 0.519 0.927
Bi 0.548 0.271 0.784
Bi 0.040 0.556 0.647
Bi 0.992 0.149 0.426
Bi 0.005 0.974 0.661
Bi 0.656 0.224 0.087
Pb 0.085 0.048 0.949
O 0.732 0.062 0.734
O 0.858 0.439 0.778
O 0.775 0.222 0.936
O 0.159 0.176 0.599
O 0.193 0.951 0.382
O 0.255 0.999 0.810
O 0.301 0.586 0.802
O 0.207 0.369 0.237
O 0.793 0.972 0.497
O 0.570 0.352 0.557
O 0.967 0.057 0.109
O 0.391 0.457 0.248
O 0.800 0.750 0.670
O 0.438 0.998 0.060
O 0.889 0.820 0.927
O 0.251 0.795 0.627
O 0.288 0.279 0.949
O 0.514 0.296 0.466
F 0.057 0.713 0.194
F 0.597 0.772 0.237
F 0.731 0.611 0.460
F 0.219 0.576 0.445
F 0.540 0.569 0.017
F 0.639 0.124 0.278
Cd has 5 or 6 O/F at 2.14–2.51 Å; Bi has 3 to 6 O/F at 2.05–2.44 Å (uncounted ones from 2.41); Pb has 6 O at 2.08–2.25 Å; O–O contacts of 1.20–1.21 Å.
Volume 15.17 Å³/atom. Energy +2.4 meV/atom.
By those neighbours, the Cd polyhedra share corners and edges with one another and form sheets; the Bi polyhedra share corners and edges with one another and form sheets; no two Pb share an anion. All the bonds between cations and anions together form isolated groups and a three-dimensional network.

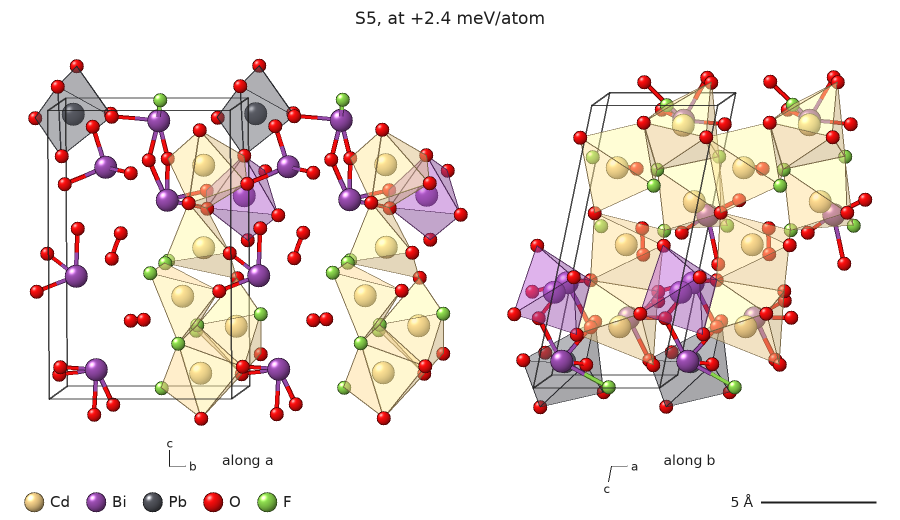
S5, at +2.4 meV/atom, seen along a (left) and along b (right), with its conventional cell outlined. Polyhedra are drawn round Cd, Bi and Pb where four to nine neighbours enclose it.

S6, with 36 atoms in the cell that was calculated:
P1; a 5.654, b 7.947, c 12.218, α 97.4, β 101.3, γ 91.8
Cd 0.587 0.790 0.776
Cd 0.489 0.995 0.538
Cd 0.987 0.732 0.369
Cd 0.770 0.790 0.080
Cd 0.342 0.913 0.221
Bi 0.162 0.584 0.944
Bi 0.641 0.272 0.822
Bi 0.059 0.513 0.651
Bi 0.972 0.156 0.431
Bi 0.040 0.948 0.658
Bi 0.808 0.262 0.113
Pb 0.176 0.018 0.967
O 0.745 0.045 0.722
O 0.896 0.443 0.784
O 0.933 0.225 0.951
O 0.192 0.159 0.601
O 0.217 0.966 0.379
O 0.283 0.996 0.810
O 0.326 0.597 0.802
O 0.319 0.325 0.278
O 0.830 0.934 0.485
O 0.491 0.633 0.427
O 0.019 0.035 0.117
O 0.410 0.422 0.228
O 0.845 0.723 0.662
O 0.384 0.821 0.034
O 0.923 0.790 0.917
O 0.285 0.789 0.605
O 0.483 0.191 0.008
O 0.484 0.520 0.484
F 0.653 0.749 0.244
F 0.081 0.678 0.189
F 0.702 0.254 0.543
F 0.969 0.489 0.415
F 0.700 0.509 0.997
F 0.660 0.101 0.239
Cd has 5 or 6 O/F at 2.08–2.47 Å; Bi has 3 to 6 O/F at 2.04–2.35 Å (uncounted ones from 2.38); Pb has 6 O at 2.11–2.22 Å; O–O contacts of 1.20–1.21 Å.
Volume 14.81 Å³/atom. Energy +7.1 meV/atom.
By those neighbours, the Cd polyhedra share corners and edges with one another and form sheets; the Bi polyhedra share corners and edges with one another and form chains; no two Pb share an anion. All the bonds between cations and anions together form isolated groups and a three-dimensional network.

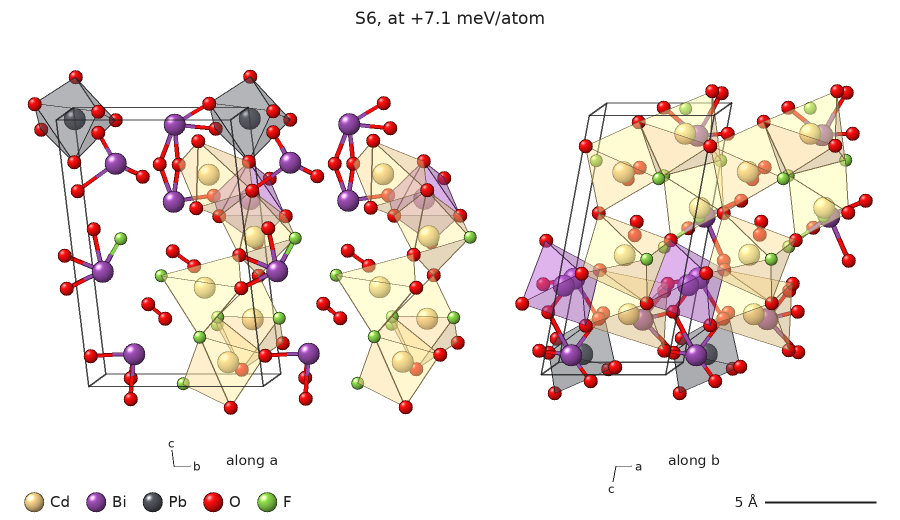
S6, at +7.1 meV/atom, seen along a (left) and along b (right), with its conventional cell outlined. Polyhedra are drawn round Cd, Bi and Pb where four to nine neighbours enclose it.

S7, with 36 atoms in the cell that was calculated:
P1; a 5.617, b 7.872, c 12.373, α 84.4, β 78.8, γ 89.7
Cd 0.475 0.169 0.776
Cd 0.541 0.218 0.488
Cd 0.080 0.286 0.349
Cd 0.292 0.196 0.069
Cd 0.723 0.079 0.206
Bi 0.894 0.404 0.932
Bi 0.414 0.692 0.813
Bi 0.980 0.443 0.641
Bi 0.044 0.861 0.411
Bi 0.031 0.015 0.649
Bi 0.271 0.727 0.102
Pb 0.891 0.964 0.955
O 0.312 0.917 0.720
O 0.154 0.529 0.777
O 0.135 0.752 0.945
O 0.905 0.811 0.585
O 0.819 0.060 0.372
O 0.786 0.976 0.799
O 0.727 0.378 0.796
O 0.766 0.661 0.248
O 0.228 0.046 0.475
O 0.478 0.631 0.566
O 0.050 0.957 0.106
O 0.614 0.556 0.243
O 0.231 0.241 0.653
O 0.679 0.166 0.022
O 0.139 0.188 0.908
O 0.782 0.199 0.612
O 0.593 0.793 0.001
O 0.512 0.723 0.481
F 0.980 0.317 0.176
F 0.413 0.252 0.232
F 0.286 0.422 0.444
F 0.796 0.439 0.430
F 0.376 0.471 0.990
F 0.404 0.897 0.232
Cd has 6 O/F at 2.15–2.56 Å; Bi has 3 to 6 O at 2.03–2.31 Å; Pb has 6 O at 2.11–2.22 Å; O–O contacts of 1.20 Å.
Volume 14.84 Å³/atom. Energy +7.7 meV/atom.
By those neighbours, the Cd polyhedra share corners and edges with one another and form sheets; the Bi polyhedra share corners and edges with one another and form chains; no two Pb share an anion. All the bonds between cations and anions together form isolated groups and a three-dimensional network.

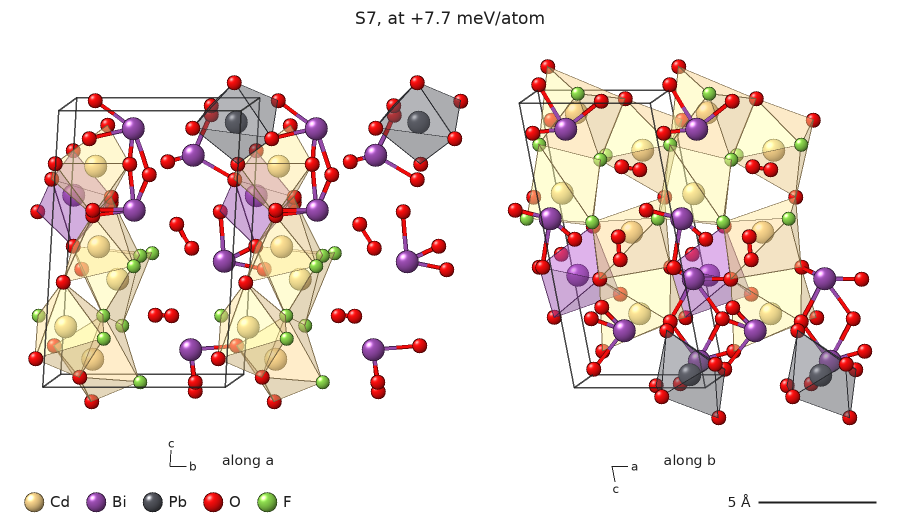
S7, at +7.7 meV/atom, seen along a (left) and along b (right), with its conventional cell outlined. Polyhedra are drawn round Cd, Bi and Pb where four to nine neighbours enclose it.

S8, with 36 atoms in the cell that was calculated:
P1; a 5.579, b 8.101, c 12.433, α 89.1, β 78.8, γ 89.1
Cd 0.860 0.964 0.942
Cd 0.446 0.263 0.802
Cd 0.500 0.128 0.521
Cd 0.037 0.307 0.350
Cd 0.638 0.081 0.222
Bi 0.911 0.470 0.929
Bi 0.400 0.742 0.790
Bi 0.015 0.430 0.639
Bi 0.959 0.865 0.417
Bi 0.932 0.023 0.664
Bi 0.279 0.788 0.097
Pb 0.218 0.191 0.083
O 0.339 0.260 0.217
O 0.084 0.835 0.739
O 0.229 0.506 0.796
O 0.169 0.782 0.943
O 0.709 0.897 0.578
O 0.798 0.089 0.371
O 0.671 0.036 0.806
O 0.760 0.438 0.792
O 0.737 0.652 0.213
O 0.172 0.982 0.512
O 0.490 0.593 0.559
O 0.995 0.971 0.122
O 0.583 0.560 0.262
O 0.192 0.206 0.682
O 0.499 0.995 0.062
O 0.087 0.212 0.938
O 0.769 0.244 0.610
O 0.449 0.663 0.478
F 0.882 0.316 0.167
F 0.298 0.330 0.463
F 0.926 0.533 0.428
F 0.509 0.347 0.986
F 0.336 0.893 0.285
F 0.641 0.709 0.954
Cd has 4 or 6 O/F at 2.11–2.50 Å (uncounted ones from 2.58); Bi has 3 or 6 O at 2.03–2.31 Å; Pb has 6 O/F at 2.01–2.22 Å; O–O contacts of 1.20–1.21 Å.
Volume 15.31 Å³/atom. Energy +8.2 meV/atom.
By those neighbours, the Cd polyhedra share corners and edges with one another and form sheets; the Bi polyhedra share corners and edges with one another and form chains; no two Pb share an anion. All the bonds between cations and anions together form isolated groups and a three-dimensional network.

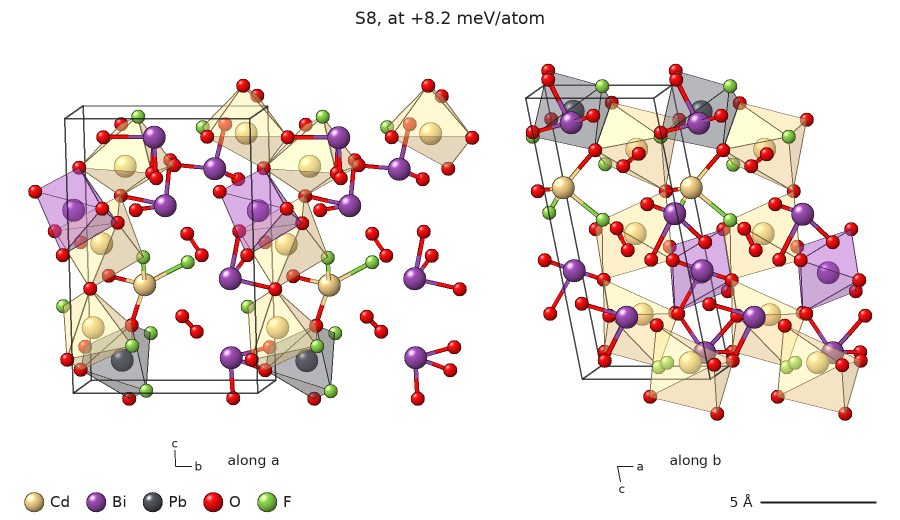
S8, at +8.2 meV/atom, seen along a (left) and along b (right), with its conventional cell outlined. Polyhedra are drawn round Cd, Bi and Pb where four to nine neighbours enclose it.

S9, with 36 atoms in the cell that was calculated:
P1; a 5.533, b 8.065, c 12.557, α 90.6, β 101.4, γ 90.1
Cd 0.400 0.728 0.176
Cd 0.506 0.870 0.472
Cd 0.034 0.696 0.637
Cd 0.226 0.787 0.915
Cd 0.667 0.925 0.772
Bi 0.807 0.534 0.050
Bi 0.453 0.226 0.200
Bi 0.006 0.556 0.355
Bi 0.973 0.142 0.570
Bi 0.936 0.961 0.327
Bi 0.303 0.199 0.902
Pb 0.872 0.039 0.049
O 0.092 0.107 0.228
O 0.194 0.204 0.054
O 0.720 0.105 0.409
O 0.448 0.608 0.016
O 0.809 0.923 0.617
O 0.636 0.967 0.187
O 0.741 0.554 0.208
O 0.752 0.342 0.770
O 0.187 0.027 0.471
O 0.469 0.385 0.441
O 0.000 0.033 0.884
O 0.578 0.434 0.746
O 0.194 0.772 0.312
O 0.526 0.988 0.929
O 0.016 0.802 0.063
O 0.779 0.756 0.388
O 0.668 0.260 0.057
O 0.460 0.334 0.530
F 0.366 0.740 0.760
F 0.902 0.687 0.798
F 0.300 0.671 0.529
F 0.922 0.471 0.553
F 0.227 0.473 0.215
F 0.334 0.091 0.706
Cd has 5 or 6 O/F at 2.12–2.50 Å; Bi has 3 to 6 O/F at 2.03–2.44 Å; Pb has 7 O at 2.07–2.45 Å; O–O contacts of 1.20–1.21 Å.
Volume 15.26 Å³/atom. Energy +8.7 meV/atom.
By those neighbours, the Cd polyhedra share corners and edges with one another and form sheets; the Bi polyhedra share corners and edges with one another and form sheets; no two Pb share an anion. All the bonds between cations and anions together form isolated groups and a three-dimensional network.

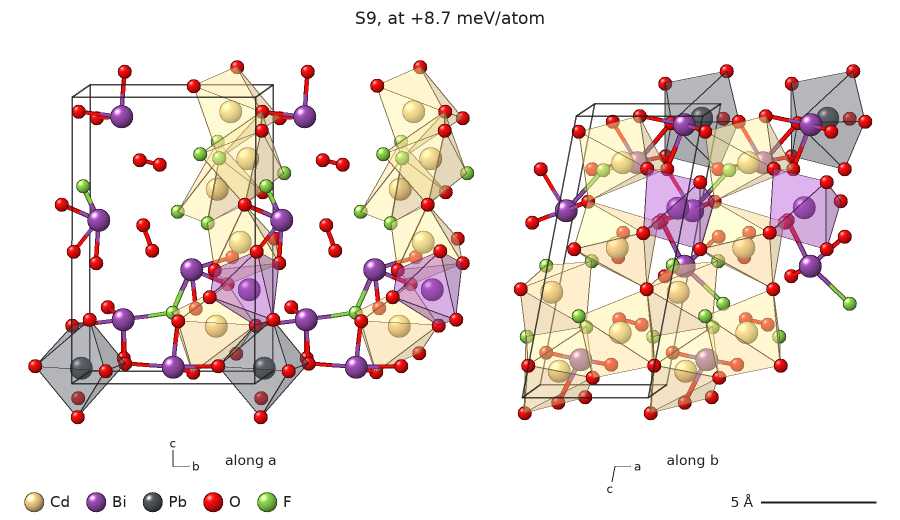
S9, at +8.7 meV/atom, seen along a (left) and along b (right), with its conventional cell outlined. Polyhedra are drawn round Cd, Bi and Pb where four to nine neighbours enclose it.

S10, with 36 atoms in the cell that was calculated:
P1; a 5.624, b 7.860, c 12.387, α 95.3, β 101.5, γ 90.1
Cd 0.517 0.826 0.773
Cd 0.445 0.775 0.485
Cd 0.903 0.711 0.347
Cd 0.701 0.803 0.065
Cd 0.274 0.912 0.205
Bi 0.093 0.592 0.927
Bi 0.582 0.300 0.814
Bi 0.008 0.553 0.637
Bi 0.949 0.135 0.407
Bi 0.957 0.981 0.645
Bi 0.740 0.268 0.098
Pb 0.112 0.032 0.951
O 0.682 0.078 0.718
O 0.834 0.471 0.774
O 0.885 0.252 0.944
O 0.083 0.186 0.581
O 0.171 0.935 0.369
O 0.205 0.020 0.793
O 0.265 0.617 0.792
O 0.294 0.404 0.168
O 0.760 0.949 0.469
O 0.482 0.270 0.482
O 0.959 0.042 0.104
O 0.302 0.376 0.263
O 0.756 0.755 0.648
O 0.315 0.828 0.019
O 0.854 0.810 0.905
O 0.205 0.797 0.608
O 0.441 0.181 0.986
O 0.510 0.365 0.566
F 0.005 0.683 0.175
F 0.569 0.730 0.227
F 0.691 0.572 0.438
F 0.180 0.554 0.430
F 0.625 0.522 0.987
F 0.594 0.093 0.224
Cd has 6 O/F at 2.15–2.53 Å; Bi has 3 to 6 O at 2.03–2.31 Å; Pb has 6 O at 2.11–2.22 Å; O–O contacts of 1.20–1.21 Å.
Volume 14.84 Å³/atom. Energy +9.1 meV/atom.
By those neighbours, the Cd polyhedra share corners and edges with one another and form sheets; the Bi polyhedra share corners and edges with one another and form chains; no two Pb share an anion. All the bonds between cations and anions together form isolated groups and a three-dimensional network.

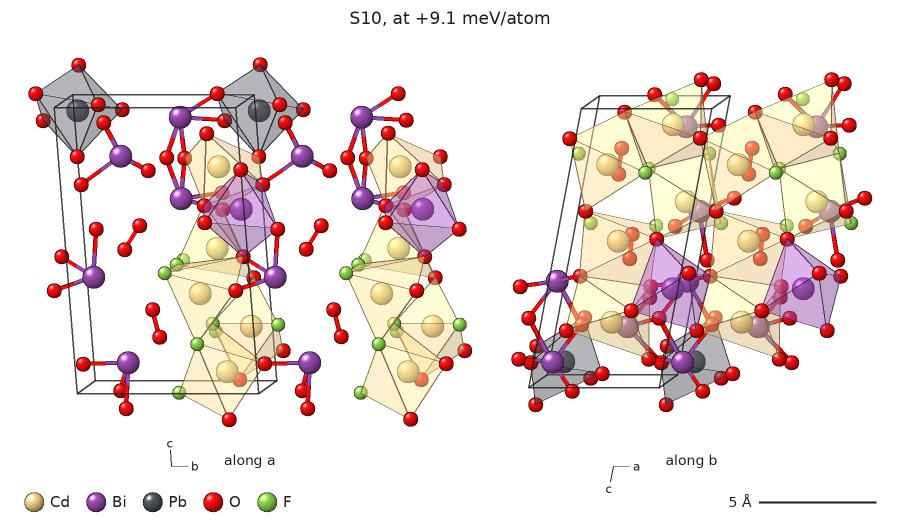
S10, at +9.1 meV/atom, seen along a (left) and along b (right), with its conventional cell outlined. Polyhedra are drawn round Cd, Bi and Pb where four to nine neighbours enclose it.

S11, with 36 atoms in the cell that was calculated:
P1; a 5.700, b 7.790, c 12.262, α 99.5, β 101.4, γ 90.7
Cd 0.618 0.826 0.787
Cd 0.508 0.985 0.536
Cd 0.955 0.721 0.353
Cd 0.783 0.806 0.078
Cd 0.364 0.876 0.224
Bi 0.230 0.594 0.951
Bi 0.664 0.307 0.808
Bi 0.109 0.527 0.653
Bi 0.987 0.144 0.427
Bi 0.065 0.960 0.662
Bi 0.726 0.352 0.098
Pb 0.168 0.047 0.970
O 0.764 0.058 0.718
O 0.975 0.432 0.792
O 0.843 0.201 0.952
O 0.215 0.159 0.597
O 0.658 0.524 0.987
O 0.233 0.942 0.378
O 0.299 0.030 0.817
O 0.365 0.624 0.807
O 0.277 0.360 0.263
O 0.855 0.925 0.488
O 0.497 0.625 0.429
O 0.441 0.269 0.290
O 0.879 0.730 0.673
O 0.406 0.859 0.042
O 0.946 0.817 0.926
O 0.316 0.791 0.618
O 0.366 0.276 0.036
O 0.513 0.522 0.493
F 0.617 0.634 0.218
F 0.067 0.664 0.179
F 0.722 0.250 0.541
F 0.990 0.494 0.424
F 0.742 0.970 0.261
F 0.056 0.043 0.137
Cd has 5 or 6 O/F at 2.09–2.48 Å; Bi has 3 to 6 O/F at 2.05–2.48 Å (uncounted ones from 2.50); Pb has 6 O/F at 2.05–2.27 Å; O–O contacts of 1.20–1.21 Å.
Volume 14.61 Å³/atom. Energy +10.1 meV/atom.
By those neighbours, the Cd polyhedra share corners and edges with one another and form sheets; the Bi polyhedra share corners and edges with one another and form sheets; no two Pb share an anion. All the bonds between cations and anions together form isolated groups and a three-dimensional network.

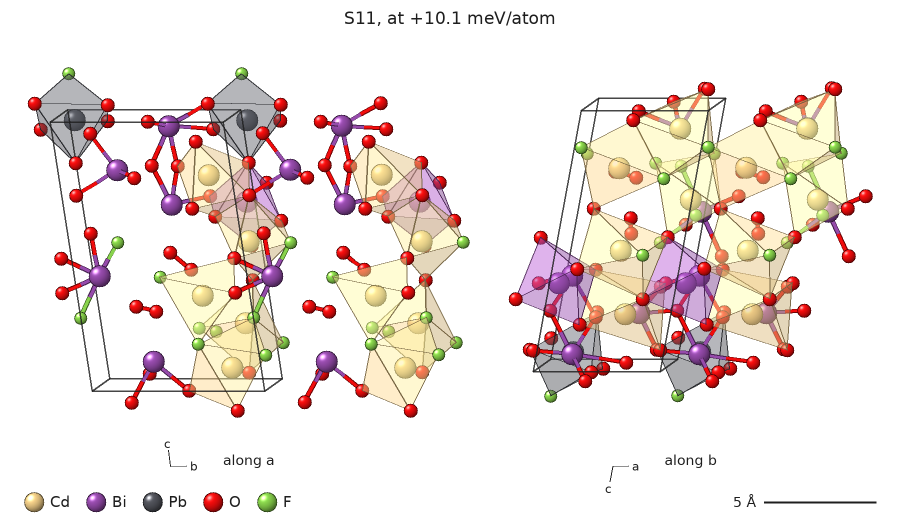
S11, at +10.1 meV/atom, seen along a (left) and along b (right), with its conventional cell outlined. Polyhedra are drawn round Cd, Bi and Pb where four to nine neighbours enclose it.

S12, with 36 atoms in the cell that was calculated:
P1; a 5.570, b 8.036, c 12.592, α 91.7, β 102.5, γ 90.5
Cd 0.379 0.723 0.183
Cd 0.482 0.884 0.476
Cd 0.006 0.706 0.637
Cd 0.219 0.787 0.922
Cd 0.633 0.923 0.772
Bi 0.798 0.539 0.059
Bi 0.382 0.263 0.216
Bi 0.999 0.561 0.355
Bi 0.957 0.153 0.583
Bi 0.907 0.970 0.339
Bi 0.326 0.219 0.922
Pb 0.841 0.039 0.074
O 0.051 0.133 0.242
O 0.195 0.482 0.220
O 0.166 0.192 0.058
O 0.695 0.116 0.420
O 0.430 0.600 0.017
O 0.787 0.932 0.624
O 0.637 0.950 0.193
O 0.717 0.556 0.213
O 0.766 0.346 0.789
O 0.166 0.044 0.481
O 0.451 0.397 0.462
O 0.589 0.435 0.772
O 0.169 0.790 0.317
O 0.520 0.993 0.934
O 0.009 0.815 0.060
O 0.763 0.762 0.399
O 0.648 0.269 0.055
O 0.448 0.351 0.552
F 0.341 0.737 0.766
F 0.884 0.701 0.802
F 0.286 0.689 0.539
F 0.920 0.467 0.565
F 0.328 0.103 0.716
F 0.997 0.036 0.870
Cd has 5 or 6 O/F at 2.11–2.44 Å; Bi has 3 to 6 O/F at 2.06–2.41 Å (uncounted ones from 2.49); Pb has 6 O at 2.06–2.30 Å; O–O contacts of 1.20–1.21 Å.
Volume 15.28 Å³/atom. Energy +10.8 meV/atom.
By those neighbours, the Cd polyhedra share corners and edges with one another and form sheets; the Bi polyhedra share corners and edges with one another and form sheets; no two Pb share an anion. All the bonds between cations and anions together form isolated groups and a three-dimensional network.

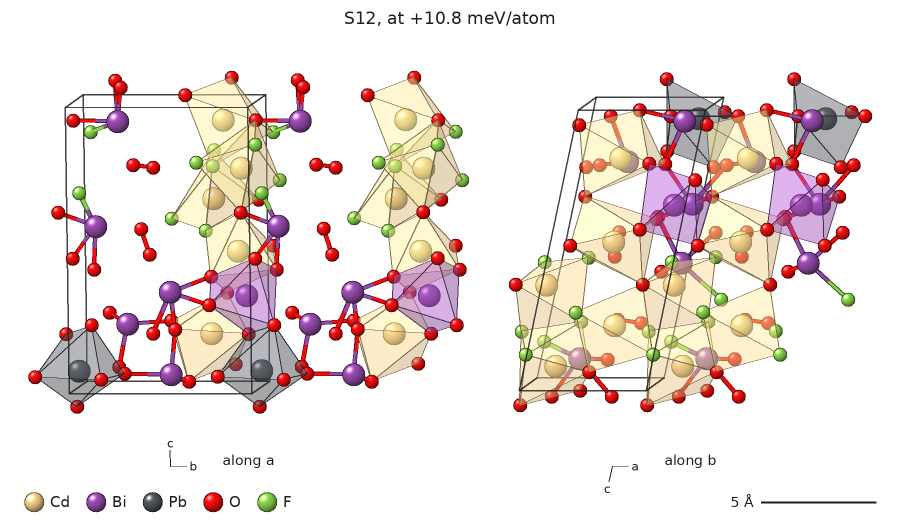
S12, at +10.8 meV/atom, seen along a (left) and along b (right), with its conventional cell outlined. Polyhedra are drawn round Cd, Bi and Pb where four to nine neighbours enclose it.

S13, with 36 atoms in the cell that was calculated:
P1; a 5.574, b 8.085, c 12.503, α 89.8, β 78.3, γ 89.4
Cd 0.878 0.962 0.935
Cd 0.435 0.255 0.798
Cd 0.494 0.121 0.518
Cd 0.022 0.316 0.344
Cd 0.673 0.080 0.220
Bi 0.915 0.463 0.928
Bi 0.405 0.737 0.789
Bi 0.997 0.424 0.640
Bi 0.967 0.859 0.417
Bi 0.923 0.017 0.665
Bi 0.299 0.792 0.093
Pb 0.212 0.194 0.083
O 0.926 0.311 0.179
O 0.086 0.852 0.754
O 0.217 0.503 0.792
O 0.186 0.770 0.943
O 0.711 0.885 0.576
O 0.805 0.083 0.377
O 0.654 0.025 0.805
O 0.746 0.428 0.797
O 0.751 0.660 0.217
O 0.177 0.961 0.520
O 0.464 0.591 0.552
O 0.002 0.961 0.114
O 0.589 0.562 0.248
O 0.180 0.204 0.679
O 0.499 0.016 0.061
O 0.085 0.210 0.931
O 0.750 0.235 0.614
O 0.448 0.651 0.466
F 0.379 0.265 0.226
F 0.273 0.314 0.460
F 0.921 0.535 0.437
F 0.466 0.374 0.002
F 0.344 0.917 0.284
F 0.658 0.721 0.956
Cd has 5 to 7 O/F at 2.12–2.60 Å; Bi has 3 to 6 O at 2.05–2.54 Å (uncounted ones from 2.42, among them F); Pb has 6 O/F at 2.02–2.26 Å; O–O contacts of 1.20–1.21 Å.
Volume 15.33 Å³/atom. Energy +12.0 meV/atom.
By those neighbours, the Cd polyhedra share corners and edges with one another and form sheets; the Bi polyhedra share corners and edges with one another and form chains; no two Pb share an anion. All the bonds between cations and anions together form isolated groups and a three-dimensional network.

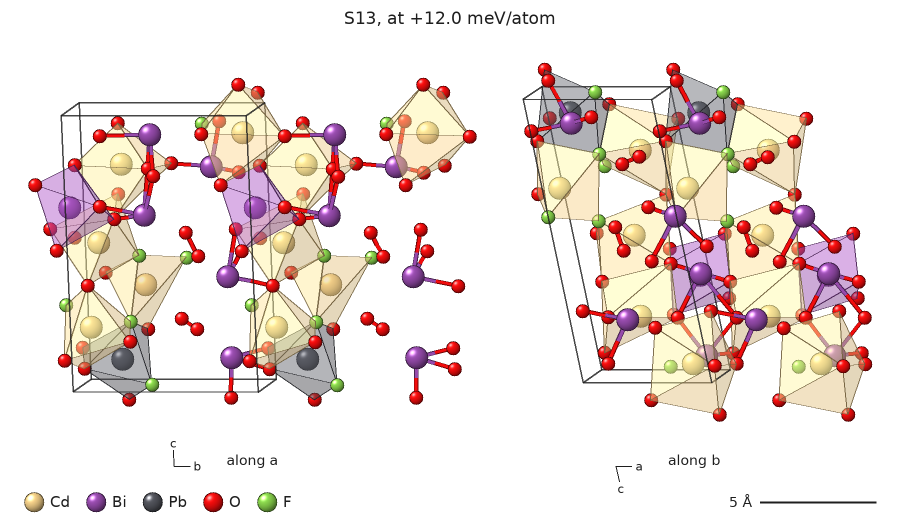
S13, at +12.0 meV/atom, seen along a (left) and along b (right), with its conventional cell outlined. Polyhedra are drawn round Cd, Bi and Pb where four to nine neighbours enclose it.

S14, with 36 atoms in the cell that was calculated:
P1; a 5.487, b 8.028, c 12.588, α 90.7, β 101.9, γ 90.9
Cd 0.623 0.745 0.813
Cd 0.540 0.859 0.518
Cd 0.992 0.676 0.336
Cd 0.818 0.811 0.075
Cd 0.390 0.925 0.224
Bi 0.168 0.517 0.937
Bi 0.613 0.266 0.806
Bi 0.020 0.555 0.654
Bi 0.042 0.126 0.402
Bi 0.102 0.966 0.675
Bi 0.763 0.211 0.118
Pb 0.171 0.056 0.948
O 0.954 0.132 0.764
O 0.838 0.492 0.797
O 0.870 0.238 0.952
O 0.268 0.764 0.617
O 0.737 0.079 0.281
O 0.385 0.969 0.815
O 0.306 0.558 0.793
O 0.445 0.438 0.278
O 0.234 0.898 0.377
O 0.458 0.437 0.540
O 0.063 0.053 0.118
O 0.335 0.379 0.192
O 0.872 0.030 0.529
O 0.523 0.005 0.063
O 0.992 0.825 0.928
O 0.831 0.777 0.679
O 0.368 0.285 0.940
O 0.566 0.342 0.492
F 0.658 0.723 0.214
F 0.138 0.694 0.179
F 0.589 0.610 0.982
F 0.763 0.666 0.460
F 0.369 0.102 0.606
F 0.990 0.413 0.333
Cd has 5 or 6 O/F at 2.11–2.52 Å; Bi has 3 to 6 O/F at 2.02–2.37 Å; Pb has 7 O at 2.08–2.46 Å; O–O contacts of 1.20–1.21 Å.
Volume 15.07 Å³/atom. Energy +12.0 meV/atom.
By those neighbours, the Cd polyhedra share corners and edges with one another and form sheets; the Bi polyhedra share corners and edges with one another and form a three-dimensional network; no two Pb share an anion. All the bonds between cations and anions together form isolated groups and a three-dimensional network.

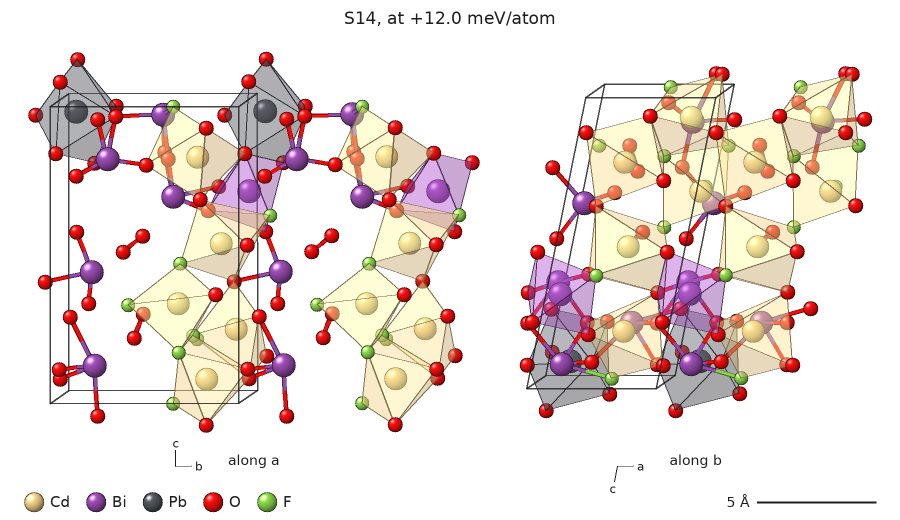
S14, at +12.0 meV/atom, seen along a (left) and along b (right), with its conventional cell outlined. Polyhedra are drawn round Cd, Bi and Pb where four to nine neighbours enclose it.

S15, with 36 atoms in the cell that was calculated:
P1; a 5.476, b 8.085, c 12.607, α 89.3, β 78.1, γ 88.9
Cd 0.629 0.251 0.190
Cd 0.546 0.124 0.484
Cd 0.002 0.310 0.660
Cd 0.826 0.192 0.928
Cd 0.397 0.072 0.779
Bi 0.172 0.484 0.070
Bi 0.617 0.728 0.201
Bi 0.027 0.431 0.353
Bi 0.049 0.865 0.605
Bi 0.107 0.025 0.329
Bi 0.761 0.792 0.893
Pb 0.174 0.944 0.058
O 0.958 0.862 0.241
O 0.844 0.504 0.208
O 0.873 0.762 0.055
O 0.273 0.224 0.387
O 0.739 0.910 0.724
O 0.389 0.027 0.189
O 0.313 0.437 0.212
O 0.460 0.562 0.728
O 0.243 0.091 0.627
O 0.492 0.558 0.444
O 0.064 0.949 0.889
O 0.320 0.628 0.802
O 0.881 0.956 0.476
O 0.527 0.997 0.942
O 0.996 0.174 0.076
O 0.838 0.213 0.324
O 0.372 0.715 0.066
O 0.561 0.640 0.511
F 0.669 0.271 0.785
F 0.145 0.304 0.818
F 0.596 0.389 0.020
F 0.760 0.317 0.540
F 0.377 0.890 0.399
F 0.043 0.560 0.616
Cd has 5 or 6 O/F at 2.09–2.48 Å; Bi has 3 to 6 O/F at 2.02–2.39 Å (uncounted ones from 2.46); Pb has 7 O at 2.08–2.45 Å; O–O contacts of 1.21 Å.
Volume 15.17 Å³/atom. Energy +12.4 meV/atom.
By those neighbours, the Cd polyhedra share corners and edges with one another and form sheets; the Bi polyhedra share corners and edges with one another and form a three-dimensional network; no two Pb share an anion. All the bonds between cations and anions together form isolated groups and a three-dimensional network.

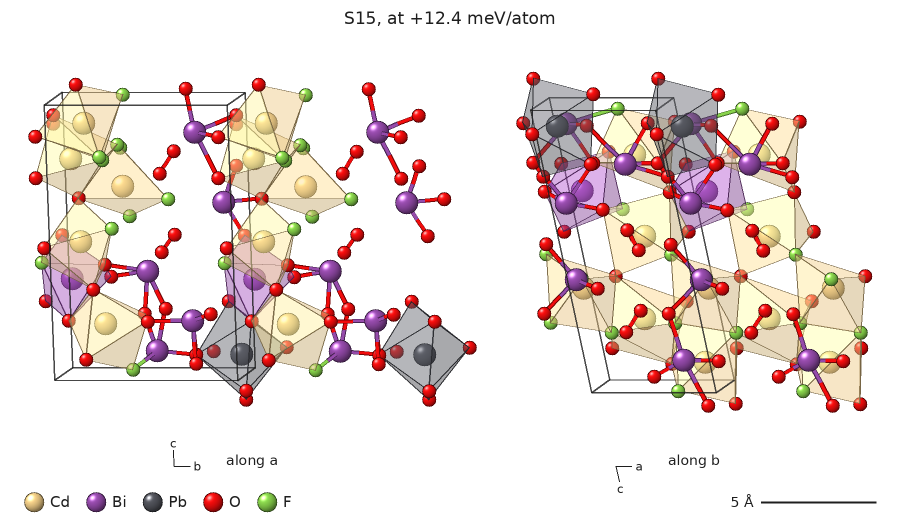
S15, at +12.4 meV/atom, seen along a (left) and along b (right), with its conventional cell outlined. Polyhedra are drawn round Cd, Bi and Pb where four to nine neighbours enclose it.

S16, with 36 atoms in the cell that was calculated:
P1; a 5.539, b 7.947, c 12.612, α 91.4, β 101.3, γ 90.4
Cd 0.188 0.271 0.802
Cd 0.025 0.097 0.524
Cd 0.399 0.293 0.350
Cd 0.290 0.219 0.074
Cd 0.855 0.104 0.247
Bi 0.770 0.494 0.931
Bi 0.188 0.752 0.795
Bi 0.626 0.443 0.646
Bi 0.410 0.848 0.394
Bi 0.570 0.025 0.663
Bi 0.417 0.802 0.095
Pb 0.783 0.975 0.931
O 0.834 0.884 0.762
O 0.966 0.526 0.798
O 0.114 0.819 0.951
O 0.266 0.884 0.609
O 0.200 0.069 0.378
O 0.599 0.906 0.273
O 0.459 0.056 0.816
O 0.494 0.452 0.793
O 0.929 0.639 0.175
O 0.684 0.949 0.520
O 0.056 0.553 0.560
O 0.921 0.599 0.266
O 0.845 0.219 0.673
O 0.589 0.027 0.065
O 0.975 0.200 0.934
O 0.360 0.242 0.614
O 0.604 0.742 0.946
O 0.967 0.627 0.480
F 0.576 0.314 0.207
F 0.090 0.307 0.201
F 0.795 0.262 0.411
F 0.435 0.514 0.447
F 0.385 0.438 0.987
F 0.122 0.973 0.136
Cd has 5 to 7 O/F at 2.10–2.53 Å; Bi has 3 to 6 O/F at 2.01–2.48 Å (uncounted ones from 2.42); Pb has 6 O at 2.07–2.30 Å; O–O contacts of 1.20–1.21 Å.
Volume 15.12 Å³/atom. Energy +12.4 meV/atom.
By those neighbours, the Cd polyhedra share corners and edges with one another and form sheets; the Bi polyhedra share corners and edges with one another and form a three-dimensional network; no two Pb share an anion. All the bonds between cations and anions together form isolated groups and a three-dimensional network.

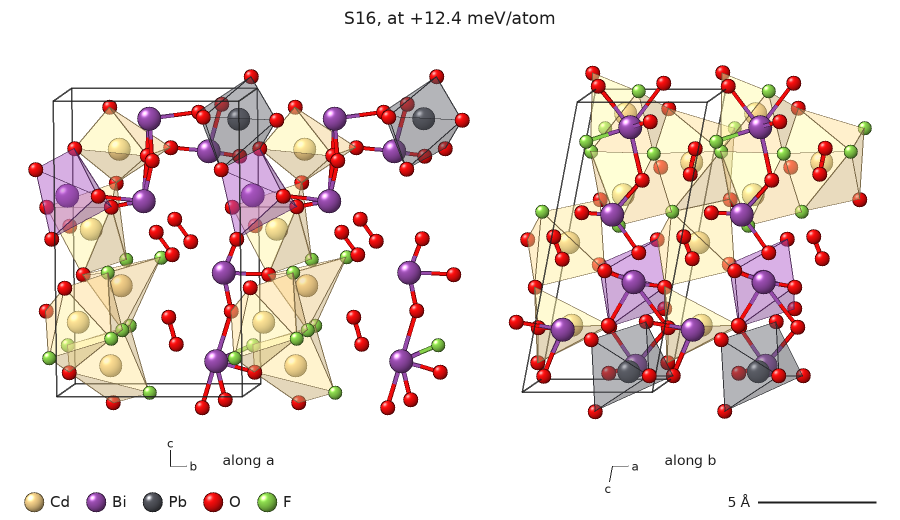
S16, at +12.4 meV/atom, seen along a (left) and along b (right), with its conventional cell outlined. Polyhedra are drawn round Cd, Bi and Pb where four to nine neighbours enclose it.

S17, with 36 atoms in the cell that was calculated:
P1; a 5.483, b 8.091, c 12.686, α 89.3, β 78.1, γ 88.4
Cd 0.229 0.801 0.206
Cd 0.033 0.808 0.499
Cd 0.417 0.724 0.654
Cd 0.338 0.805 0.924
Cd 0.904 0.952 0.774
Bi 0.799 0.524 0.072
Bi 0.297 0.241 0.208
Bi 0.592 0.574 0.363
Bi 0.446 0.145 0.593
Bi 0.667 0.983 0.340
Bi 0.422 0.209 0.898
Pb 0.868 0.050 0.053
O 0.006 0.055 0.253
O 0.167 0.213 0.062
O 0.464 0.188 0.382
O 0.199 0.946 0.623
O 0.596 0.105 0.730
O 0.540 0.002 0.187
O 0.511 0.591 0.201
O 0.043 0.369 0.756
O 0.714 0.982 0.502
O 0.995 0.352 0.435
O 0.127 0.052 0.888
O 0.858 0.446 0.745
O 0.870 0.755 0.332
O 0.616 0.000 0.943
O 0.027 0.816 0.070
O 0.380 0.804 0.373
O 0.655 0.282 0.070
O 0.966 0.302 0.526
F 0.129 0.709 0.806
F 0.637 0.747 0.775
F 0.734 0.624 0.541
F 0.245 0.584 0.544
F 0.940 0.453 0.225
F 0.494 0.580 0.987
Cd has 5 or 6 O/F at 2.14–2.50 Å; Bi has 3 to 6 O/F at 1.99–2.38 Å; Pb has 6 O at 2.10–2.27 Å; O–O contacts of 1.20–1.21 Å.
Volume 15.29 Å³/atom. Energy +12.5 meV/atom.
By those neighbours, the Cd polyhedra share corners and edges with one another and form sheets; the Bi polyhedra share corners and edges with one another and form a three-dimensional network; no two Pb share an anion. All the bonds between cations and anions together form isolated groups and a three-dimensional network.

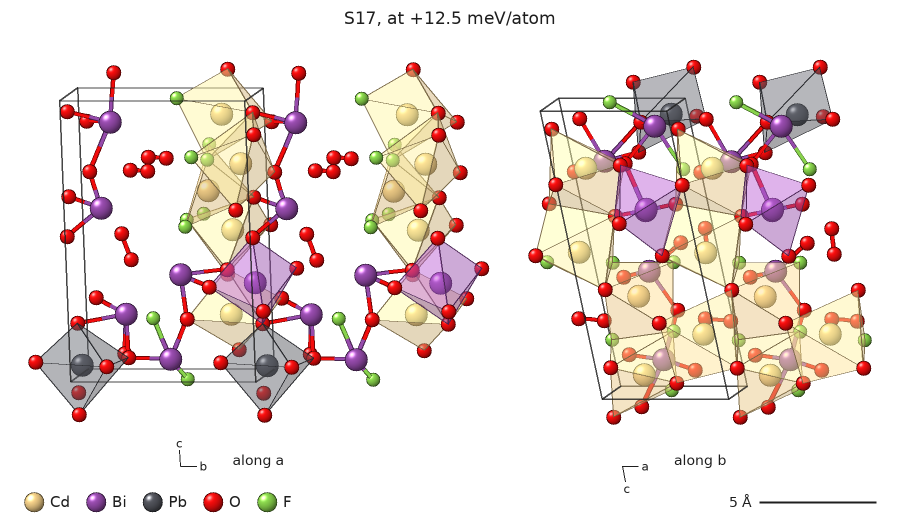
S17, at +12.5 meV/atom, seen along a (left) and along b (right), with its conventional cell outlined. Polyhedra are drawn round Cd, Bi and Pb where four to nine neighbours enclose it.

S18, with 36 atoms in the cell that was calculated:
P1; a 5.530, b 7.671, c 12.903, α 92.7, β 100.3, γ 92.8
Cd 0.783 0.545 0.931
Cd 0.112 0.214 0.539
Cd 0.177 0.790 0.793
Cd 0.504 0.042 0.390
Cd 0.943 0.067 0.268
Bi 0.804 0.041 0.937
Bi 0.228 0.333 0.824
Bi 0.612 0.481 0.657
Bi 0.048 0.780 0.488
Bi 0.389 0.261 0.089
Bi 0.287 0.816 0.103
Pb 0.673 0.020 0.666
O 0.366 0.948 0.541
O 0.928 0.486 0.779
O 0.027 0.790 0.944
O 0.914 0.819 0.637
O 0.547 0.286 0.931
O 0.751 0.242 0.590
O 0.555 0.924 0.796
O 0.430 0.563 0.801
O 0.958 0.458 0.178
O 0.884 0.005 0.440
O 0.433 0.543 0.316
O 0.116 0.074 0.130
O 0.895 0.545 0.248
O 0.010 0.098 0.797
O 0.485 0.006 0.037
O 0.093 0.341 0.969
O 0.392 0.251 0.695
O 0.536 0.574 0.405
F 0.635 0.227 0.277
F 0.229 0.242 0.384
F 0.559 0.638 0.045
F 0.171 0.500 0.571
F 0.197 0.853 0.320
F 0.618 0.875 0.241
Cd has 5 or 6 O/F at 2.12–2.63 Å (uncounted ones from 2.46); Bi has 3 to 6 O/F at 2.06–2.41 Å (uncounted ones from 2.51); Pb has 6 O at 2.07–2.48 Å; O–O contacts of 1.20–1.21 Å.
Volume 14.92 Å³/atom. Energy +12.5 meV/atom.
By those neighbours, the Cd polyhedra share corners and edges with one another and form chains; the Bi polyhedra share corners and edges with one another and form isolated groups and chains; no two Pb share an anion. All the bonds between cations and anions together form isolated groups and a three-dimensional network.

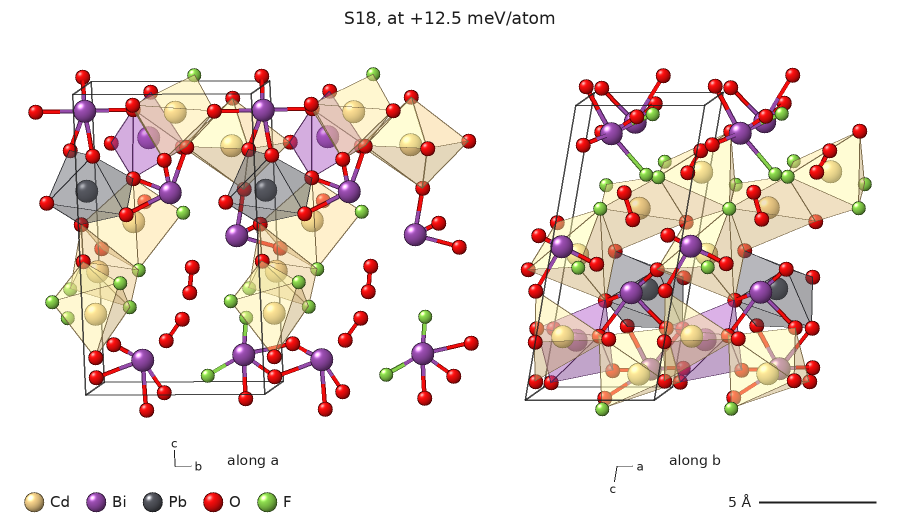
S18, at +12.5 meV/atom, seen along a (left) and along b (right), with its conventional cell outlined. Polyhedra are drawn round Cd, Bi and Pb where four to nine neighbours enclose it.

S19, with 36 atoms in the cell that was calculated:
P1; a 5.578, b 8.005, c 12.535, α 91.8, β 102.0, γ 93.9
Cd 0.623 0.768 0.794
Cd 0.510 0.971 0.545
Cd 0.942 0.741 0.373
Cd 0.800 0.777 0.087
Cd 0.375 0.938 0.228
Bi 0.194 0.480 0.932
Bi 0.609 0.227 0.792
Bi 0.091 0.507 0.653
Bi 0.951 0.178 0.425
Bi 0.069 0.927 0.663
Bi 0.747 0.192 0.104
Pb 0.158 0.016 0.956
O 0.770 0.017 0.719
O 0.928 0.395 0.781
O 0.849 0.178 0.939
O 0.243 0.131 0.613
O 0.704 0.113 0.280
O 0.317 0.954 0.815
O 0.366 0.548 0.801
O 0.257 0.363 0.263
O 0.852 0.932 0.490
O 0.463 0.628 0.427
O 0.046 0.034 0.120
O 0.363 0.414 0.194
O 0.870 0.702 0.677
O 0.510 0.971 0.064
O 0.947 0.790 0.934
O 0.302 0.764 0.614
O 0.360 0.249 0.947
O 0.475 0.513 0.487
F 0.630 0.735 0.237
F 0.103 0.712 0.224
F 0.688 0.235 0.519
F 0.942 0.493 0.423
F 0.603 0.546 0.016
F 0.241 0.961 0.384
Cd has 5 or 6 O/F at 2.10–2.57 Å; Bi has 3 to 6 O/F at 2.03–2.41 Å; Pb has 6 O at 2.07–2.26 Å; O–O contacts of 1.20–1.21 Å.
Volume 15.15 Å³/atom. Energy +12.6 meV/atom.

S20, with 36 atoms in the cell that was calculated:
P1; a 5.527, b 8.016, c 12.555, α 91.2, β 101.8, γ 90.0
Cd 0.204 0.266 0.802
Cd 0.020 0.096 0.522
Cd 0.389 0.295 0.353
Cd 0.306 0.207 0.074
Cd 0.863 0.082 0.235
Bi 0.785 0.485 0.926
Bi 0.196 0.744 0.788
Bi 0.637 0.428 0.636
Bi 0.401 0.847 0.390
Bi 0.573 0.018 0.661
Bi 0.430 0.788 0.090
Pb 0.797 0.966 0.927
O 0.837 0.870 0.758
O 0.982 0.518 0.794
O 0.129 0.809 0.947
O 0.264 0.884 0.607
O 0.186 0.072 0.374
O 0.601 0.897 0.272
O 0.468 0.049 0.814
O 0.507 0.445 0.788
O 0.950 0.632 0.182
O 0.681 0.946 0.516
O 0.065 0.564 0.561
O 0.900 0.576 0.264
O 0.852 0.206 0.677
O 0.600 0.014 0.062
O 0.988 0.189 0.933
O 0.365 0.235 0.608
O 0.621 0.733 0.945
O 0.959 0.635 0.481
F 0.589 0.289 0.218
F 0.092 0.296 0.194
F 0.764 0.294 0.456
F 0.402 0.528 0.434
F 0.404 0.423 0.987
F 0.129 0.959 0.131
Cd has 5 or 6 O/F at 2.10–2.48 Å; Bi has 3 to 6 O/F at 2.01–2.54 Å (uncounted ones from 2.44); Pb has 6 O at 2.07–2.29 Å; O–O contacts of 1.20–1.21 Å.
Volume 15.12 Å³/atom. Energy +12.6 meV/atom.

S21, with 36 atoms in the cell that was calculated:
P1; a 5.601, b 7.988, c 12.627, α 89.2, β 78.7, γ 85.9
Cd 0.455 0.275 0.814
Cd 0.504 0.123 0.530
Cd 0.048 0.225 0.403
Cd 0.258 0.227 0.085
Cd 0.630 0.997 0.232
Bi 0.873 0.472 0.942
Bi 0.383 0.750 0.794
Bi 0.040 0.452 0.656
Bi 0.968 0.828 0.423
Bi 0.953 0.029 0.656
Bi 0.213 0.796 0.095
Pb 0.834 0.050 0.962
O 0.123 0.813 0.696
O 0.239 0.516 0.786
O 0.101 0.835 0.933
O 0.715 0.898 0.590
O 0.615 0.284 0.985
O 0.786 0.048 0.378
O 0.718 0.046 0.808
O 0.760 0.450 0.788
O 0.584 0.491 0.233
O 0.176 0.998 0.495
O 0.485 0.661 0.473
O 0.976 0.030 0.112
O 0.716 0.411 0.282
O 0.213 0.204 0.682
O 0.508 0.963 0.067
O 0.102 0.238 0.926
O 0.808 0.252 0.592
O 0.555 0.579 0.544
F 0.323 0.206 0.254
F 0.844 0.759 0.262
F 0.087 0.479 0.102
F 0.313 0.351 0.464
F 0.288 0.861 0.287
F 0.484 0.643 0.959
Cd has 5 or 6 O/F at 2.12–2.51 Å; Bi has 4 to 6 O/F at 2.02–2.46 Å (uncounted ones from 2.55); Pb has 6 O at 2.15–2.19 Å; O–O contacts of 1.20–1.21 Å.
Volume 15.35 Å³/atom. Energy +12.7 meV/atom.

S22, with 36 atoms in the cell that was calculated:
P1; a 5.694, b 7.890, c 12.262, α 97.1, β 101.7, γ 91.1
Cd 0.604 0.797 0.781
Cd 0.497 0.978 0.532
Cd 0.994 0.717 0.368
Cd 0.781 0.761 0.078
Cd 0.362 0.890 0.224
Bi 0.240 0.564 0.958
Bi 0.652 0.269 0.795
Bi 0.095 0.506 0.658
Bi 0.973 0.145 0.426
Bi 0.055 0.938 0.656
Bi 0.716 0.288 0.090
Pb 0.152 0.006 0.960
O 0.754 0.033 0.715
O 0.961 0.403 0.790
O 0.829 0.171 0.944
O 0.207 0.144 0.598
O 0.630 0.495 0.000
O 0.219 0.949 0.375
O 0.289 0.999 0.811
O 0.354 0.597 0.808
O 0.267 0.304 0.270
O 0.842 0.920 0.485
O 0.505 0.620 0.435
O 0.408 0.405 0.251
O 0.871 0.712 0.671
O 0.397 0.823 0.037
O 0.924 0.789 0.922
O 0.306 0.777 0.611
O 0.354 0.224 0.030
O 0.499 0.508 0.492
F 0.661 0.710 0.239
F 0.096 0.658 0.189
F 0.714 0.240 0.544
F 0.985 0.482 0.427
F 0.663 0.079 0.262
F 0.024 0.008 0.128
Cd has 5 or 6 O/F at 2.08–2.48 Å; Bi has 3 to 6 O/F at 2.04–2.52 Å (uncounted ones from 2.56); Pb has 6 O/F at 2.05–2.32 Å; O–O contacts of 1.20 Å.
Volume 14.85 Å³/atom. Energy +12.9 meV/atom.

S23, with 36 atoms in the cell that was calculated:
P1; a 5.583, b 7.899, c 12.627, α 96.9, β 102.7, γ 91.6
Cd 0.592 0.773 0.768
Cd 0.491 0.021 0.538
Cd 0.074 0.445 0.647
Cd 0.948 0.173 0.434
Cd 0.376 0.958 0.239
Bi 0.189 0.536 0.921
Bi 0.618 0.258 0.803
Bi 0.002 0.753 0.387
Bi 0.060 0.950 0.657
Bi 0.788 0.775 0.097
Bi 0.690 0.214 0.082
Pb 0.142 0.007 0.955
O 0.720 0.814 0.256
O 0.756 0.018 0.715
O 0.948 0.386 0.796
O 0.790 0.120 0.933
O 0.214 0.169 0.619
O 0.208 0.980 0.382
O 0.294 0.963 0.811
O 0.377 0.551 0.794
O 0.177 0.350 0.274
O 0.832 0.918 0.494
O 0.513 0.605 0.401
O 0.018 0.999 0.115
O 0.262 0.366 0.195
O 0.493 0.967 0.070
O 0.955 0.765 0.908
O 0.297 0.799 0.596
O 0.333 0.249 0.980
O 0.534 0.526 0.479
F 0.145 0.695 0.196
F 0.720 0.263 0.562
F 0.051 0.442 0.474
F 0.745 0.449 0.976
F 0.649 0.184 0.292
F 0.877 0.695 0.666
Cd has 6 O/F at 2.16–2.48 Å; Bi has 3 to 6 O/F at 2.02–2.54 Å (uncounted ones from 2.45); Pb has 6 O at 2.11–2.28 Å; O–O contacts of 1.21 Å.
Volume 14.96 Å³/atom. Energy +13.0 meV/atom.

S24, with 36 atoms in the cell that was calculated:
P1; a 5.614, b 7.902, c 12.656, α 89.2, β 78.7, γ 86.7
Cd 0.459 0.281 0.811
Cd 0.493 0.095 0.546
Cd 0.023 0.245 0.399
Cd 0.266 0.234 0.089
Cd 0.629 0.008 0.239
Bi 0.878 0.480 0.951
Bi 0.390 0.758 0.802
Bi 0.022 0.467 0.664
Bi 0.969 0.833 0.426
Bi 0.941 0.036 0.666
Bi 0.212 0.801 0.102
Pb 0.838 0.056 0.970
O 0.158 0.835 0.693
O 0.751 0.469 0.799
O 0.102 0.841 0.940
O 0.719 0.883 0.603
O 0.109 0.246 0.929
O 0.763 0.056 0.390
O 0.715 0.043 0.820
O 0.623 0.290 0.994
O 0.565 0.512 0.220
O 0.153 0.033 0.499
O 0.481 0.664 0.471
O 0.977 0.037 0.119
O 0.662 0.439 0.285
O 0.201 0.218 0.683
O 0.508 0.968 0.075
O 0.236 0.526 0.788
O 0.751 0.251 0.623
O 0.525 0.544 0.526
F 0.074 0.478 0.114
F 0.840 0.768 0.271
F 0.479 0.645 0.969
F 0.323 0.214 0.261
F 0.288 0.867 0.293
F 0.061 0.490 0.442
Cd has 4 to 7 O/F at 2.05–2.66 Å; Bi has 3 to 6 O/F at 2.01–2.42 Å (uncounted ones from 2.42); Pb has 6 O at 2.14–2.20 Å; O–O contacts of 1.20–1.21 Å.
Volume 15.27 Å³/atom. Energy +13.1 meV/atom.

S153, with 36 atoms in the cell that was calculated:
P1; a 5.558, b 7.996, c 12.674, α 90.1, β 102.2, γ 90.9
Cd 0.762 0.266 0.192
Cd 0.964 0.082 0.464
Cd 0.594 0.238 0.631
Cd 0.700 0.224 0.907
Cd 0.128 0.039 0.765
Bi 0.183 0.482 0.070
Bi 0.820 0.751 0.218
Bi 0.340 0.440 0.349
Bi 0.591 0.827 0.599
Bi 0.406 0.025 0.343
Bi 0.650 0.811 0.888
Pb 0.206 0.996 0.046
O 0.169 0.827 0.311
O 0.994 0.511 0.206
O 0.941 0.826 0.078
O 0.704 0.881 0.393
O 0.844 0.032 0.616
O 0.453 0.904 0.733
O 0.488 0.044 0.185
O 0.467 0.452 0.204
O 0.244 0.555 0.731
O 0.357 0.038 0.508
O 0.956 0.567 0.495
O 0.925 0.993 0.895
O 0.247 0.551 0.826
O 0.123 0.208 0.321
O 0.440 0.015 0.936
O 0.023 0.227 0.066
O 0.628 0.244 0.376
O 0.988 0.435 0.541
F 0.391 0.250 0.759
F 0.886 0.296 0.779
F 0.866 0.742 0.744
F 0.492 0.465 0.552
F 0.531 0.374 0.014
F 0.417 0.740 0.057
Cd has 5 to 7 O/F at 2.10–2.60 Å; Bi has 3 to 6 O/F at 2.02–2.42 Å (uncounted ones from 2.44); Pb has 6 O/F at 2.09–2.36 Å; O–O contacts of 1.20–1.21 Å.
Volume 15.29 Å³/atom. Energy +21.7 meV/atom.
By those neighbours, the Cd polyhedra share corners and edges with one another and form sheets; the Bi polyhedra share corners and edges with one another and form chains; no two Pb share an anion. All the bonds between cations and anions together form isolated groups and a three-dimensional network.

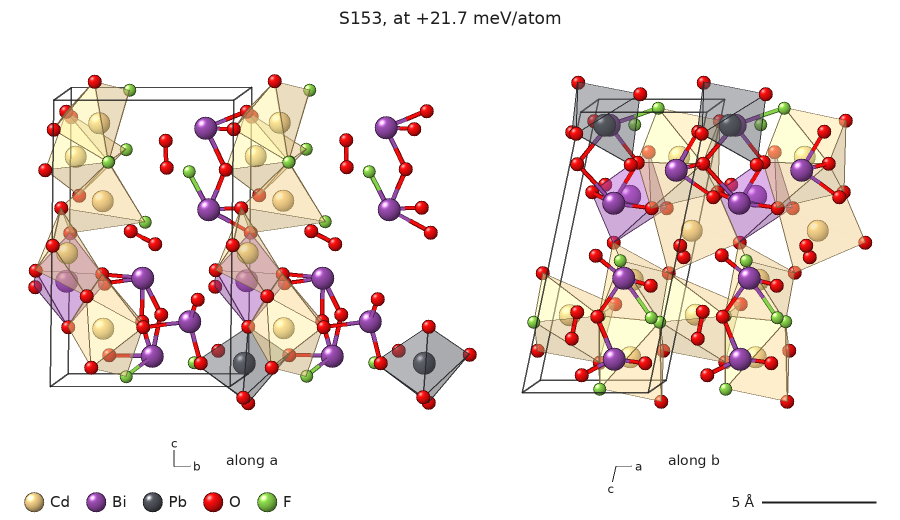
S153, at +21.7 meV/atom, seen along a (left) and along b (right), with its conventional cell outlined. Polyhedra are drawn round Cd, Bi and Pb where four to nine neighbours enclose it.

S196, with 36 atoms in the cell that was calculated:
P1; a 5.548, b 7.901, c 12.930, α 91.3, β 101.7, γ 90.2
Cd 0.404 0.731 0.199
Cd 0.486 0.900 0.476
Cd 0.097 0.771 0.661
Cd 0.226 0.763 0.923
Cd 0.643 0.915 0.772
Bi 0.868 0.520 0.074
Bi 0.393 0.243 0.206
Bi 0.989 0.564 0.350
Bi 0.018 0.154 0.599
Bi 0.898 0.982 0.335
Bi 0.324 0.210 0.922
Pb 0.833 0.014 0.067
O 0.054 0.126 0.235
O 0.186 0.485 0.206
O 0.157 0.170 0.053
O 0.656 0.125 0.396
O 0.786 0.951 0.618
O 0.289 0.029 0.697
O 0.630 0.961 0.191
O 0.715 0.538 0.215
O 0.741 0.360 0.821
O 0.154 0.052 0.473
O 0.637 0.471 0.513
O 0.646 0.383 0.730
O 0.160 0.791 0.318
O 0.536 0.979 0.930
O 0.041 0.793 0.068
O 0.739 0.762 0.385
O 0.632 0.254 0.055
O 0.463 0.376 0.508
F 0.400 0.688 0.785
F 0.907 0.696 0.785
F 0.266 0.688 0.535
F 0.196 0.489 0.962
F 0.549 0.703 0.044
F 0.002 0.010 0.871
Cd has 5 to 7 O/F at 2.12–2.57 Å; Bi has 3 to 6 O/F at 2.02–2.61 Å (uncounted ones from 2.56); Pb has 6 O at 2.10–2.41 Å; O–O contacts of 1.21 Å.
Volume 15.41 Å³/atom. Energy +23.9 meV/atom.
By those neighbours, the Cd polyhedra share corners and edges with one another and form sheets; the Bi polyhedra share corners and edges with one another and form sheets; no two Pb share an anion. All the bonds between cations and anions together form isolated groups and a three-dimensional network.

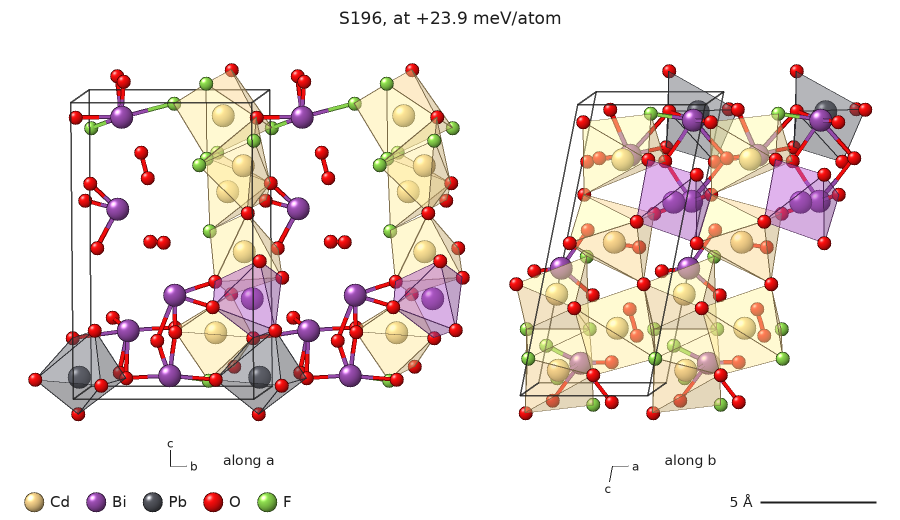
S196, at +23.9 meV/atom, seen along a (left) and along b (right), with its conventional cell outlined. Polyhedra are drawn round Cd, Bi and Pb where four to nine neighbours enclose it.

The lowest state's formation energy from the elements is -1.271 eV per atom. It lies at +52.6 meV/atom against the lowest mixture of the competing phases that were tried. At 0 K in this potential, Cd5Bi6PbO18F6 is unstable against decomposition into CdF2, Cd4Bi2O9, BiOF, Cd2PbO4 and O2. In this potential, at 100 K Cd5Bi6PbO18F6 is unstable, and would split into BiOF, Cd2PbO4, Cd4Bi2O9, CdF2 and O2 gas; at 200, 300, 450, 600 and 750 K it is unstable, and would split into BiOF, Cd2PbO4, CdO and O2 gas; at 900 K it is unstable, and would split into BiOF, BiPbO2F, CdO and O2 gas.
